# Local structure and the atoms' vibrations: Ca3Sc2P4O16, polymorph F1

The nominal charges in Ca3Sc2P4O16 are Ca +2, Sc +3, P +5 and O -2.

The phonons here are calculated in the learned interatomic potential that was used for the structure search.

Total scattering and X-ray absorption fine structure see distances between atoms, blurred by vibration. Neighbours tend to move together, so the blur is less than their separate motions would give. For two atoms joined by the unit vector d, the mean square relative displacement is σ² = d·U₁·d + d·U₂·d − 2⟨(d·u₁)(d·u₂)⟩, where U is an atom's own mean square displacement and the last term is summed over all the phonons with their phases.

Polymorph F1's values are those of ordering F1-1 (P1, 50 atoms) alone. It stands for 100% of the weight at 300 K, which is its own and that of any other orderings that weren't calculated and are assigned to it. It is periodic, so disorder among the sites isn't included.

## Polymorph F1

The phonons are the learned potential's, from a supercell of 3150 atoms and a mesh of 12×6×4 wave vectors. Distances are those of its static structure, with no thermal expansion.

### Near contacts

Each row is a set of contacts that symmetry makes equal, in the first shell of its two elements. Two elements are listed if their shortest distance is within 1.25 times the larger of their nearest-neighbour distances. A shell ends at the widest gap in their distances that begins within 1.35 times the shortest. σ² is in Å². The last column is the share of the two atoms' separate motion at 300 K that their moving together removes.

| Pair | Length (Å) | In the primitive cell | σ² at 20 K | σ² at 100 K | σ² at 200 K | σ² at 300 K | σ² at 450 K | σ² at 600 K | Correlation |
| --- | --- | --- | --- | --- | --- | --- | --- | --- | --- |
| P–O | 1.513 | 1 | 0.0014 | 0.0014 | 0.0014 | 0.0015 | 0.0015 | 0.0017 | 86% |
| P–O | 1.516 | 1 | 0.0015 | 0.0015 | 0.0015 | 0.0015 | 0.0016 | 0.0017 | 84% |
| P–O | 1.516 | 1 | 0.0014 | 0.0015 | 0.0015 | 0.0015 | 0.0016 | 0.0017 | 87% |
| P–O | 1.517 | 1 | 0.0015 | 0.0015 | 0.0015 | 0.0015 | 0.0016 | 0.0018 | 87% |
| P–O | 1.518 | 1 | 0.0015 | 0.0015 | 0.0015 | 0.0015 | 0.0016 | 0.0017 | 84% |
| P–O | 1.521 | 1 | 0.0015 | 0.0015 | 0.0015 | 0.0015 | 0.0016 | 0.0017 | 83% |
| P–O | 1.526 | 1 | 0.0015 | 0.0015 | 0.0015 | 0.0015 | 0.0016 | 0.0018 | 85% |
| P–O | 1.528 | 1 | 0.0015 | 0.0015 | 0.0015 | 0.0016 | 0.0017 | 0.0019 | 84% |
| P–O | 1.529 | 1 | 0.0015 | 0.0015 | 0.0015 | 0.0016 | 0.0017 | 0.0019 | 87% |
| P–O | 1.529 | 1 | 0.0015 | 0.0015 | 0.0015 | 0.0016 | 0.0017 | 0.0018 | 84% |
| P–O | 1.529 | 1 | 0.0015 | 0.0015 | 0.0015 | 0.0016 | 0.0017 | 0.0018 | 81% |
| P–O | 1.529 | 1 | 0.0015 | 0.0015 | 0.0015 | 0.0016 | 0.0017 | 0.0018 | 85% |
| P–O | 1.530 | 1 | 0.0015 | 0.0015 | 0.0015 | 0.0016 | 0.0017 | 0.0019 | 84% |
| P–O | 1.534 | 1 | 0.0015 | 0.0015 | 0.0016 | 0.0016 | 0.0017 | 0.0019 | 87% |
| P–O | 1.534 | 1 | 0.0015 | 0.0015 | 0.0015 | 0.0016 | 0.0017 | 0.0018 | 84% |
| P–O | 1.534 | 1 | 0.0015 | 0.0015 | 0.0015 | 0.0016 | 0.0017 | 0.0018 | 84% |
| P–O | 1.535 | 1 | 0.0015 | 0.0015 | 0.0015 | 0.0016 | 0.0017 | 0.0018 | 86% |
| P–O | 1.535 | 1 | 0.0015 | 0.0015 | 0.0015 | 0.0016 | 0.0017 | 0.0019 | 84% |
| P–O | 1.536 | 1 | 0.0015 | 0.0015 | 0.0015 | 0.0016 | 0.0017 | 0.0019 | 85% |
| P–O | 1.536 | 1 | 0.0015 | 0.0015 | 0.0016 | 0.0016 | 0.0017 | 0.0019 | 87% |
| P–O | 1.537 | 1 | 0.0015 | 0.0015 | 0.0016 | 0.0016 | 0.0017 | 0.0019 | 84% |
| P–O | 1.538 | 1 | 0.0015 | 0.0015 | 0.0016 | 0.0016 | 0.0017 | 0.0019 | 84% |
| P–O | 1.540 | 1 | 0.0015 | 0.0015 | 0.0016 | 0.0016 | 0.0017 | 0.0019 | 83% |
| P–O | 1.540 | 1 | 0.0016 | 0.0016 | 0.0016 | 0.0016 | 0.0017 | 0.0019 | 85% |
| P–O | 1.540 | 1 | 0.0016 | 0.0016 | 0.0016 | 0.0016 | 0.0017 | 0.0019 | 83% |
| P–O | 1.542 | 1 | 0.0016 | 0.0016 | 0.0016 | 0.0016 | 0.0017 | 0.0019 | 82% |
| P–O | 1.543 | 1 | 0.0016 | 0.0016 | 0.0016 | 0.0016 | 0.0018 | 0.0019 | 83% |
| P–O | 1.544 | 1 | 0.0016 | 0.0016 | 0.0016 | 0.0016 | 0.0018 | 0.0020 | 84% |
| P–O | 1.546 | 1 | 0.0016 | 0.0016 | 0.0016 | 0.0016 | 0.0018 | 0.0019 | 83% |
| P–O | 1.549 | 1 | 0.0016 | 0.0016 | 0.0016 | 0.0017 | 0.0018 | 0.0020 | 83% |
| P–O | 1.558 | 1 | 0.0016 | 0.0017 | 0.0017 | 0.0017 | 0.0019 | 0.0021 | 83% |
| P–O | 1.571 | 1 | 0.0017 | 0.0017 | 0.0017 | 0.0018 | 0.0020 | 0.0022 | 80% |
| Ca–O | 2.213 | 1 | 0.0030 | 0.0031 | 0.0035 | 0.0042 | 0.0055 | 0.0069 | 61% |
| Ca–O | 2.251 | 1 | 0.0032 | 0.0033 | 0.0040 | 0.0049 | 0.0066 | 0.0084 | 55% |
| Ca–O | 2.290 | 1 | 0.0036 | 0.0038 | 0.0045 | 0.0056 | 0.0075 | 0.0096 | 61% |
| Ca–O | 2.292 | 1 | 0.0034 | 0.0036 | 0.0044 | 0.0056 | 0.0076 | 0.0098 | 49% |
| Ca–O | 2.311 | 1 | 0.0038 | 0.0039 | 0.0048 | 0.0060 | 0.0082 | 0.0104 | 61% |
| Ca–O | 2.315 | 1 | 0.0035 | 0.0037 | 0.0044 | 0.0055 | 0.0075 | 0.0096 | 52% |
| Ca–O | 2.318 | 1 | 0.0037 | 0.0039 | 0.0046 | 0.0058 | 0.0078 | 0.0099 | 55% |
| Ca–O | 2.321 | 1 | 0.0039 | 0.0041 | 0.0053 | 0.0068 | 0.0094 | 0.0121 | 64% |
| Ca–O | 2.323 | 1 | 0.0042 | 0.0044 | 0.0054 | 0.0069 | 0.0094 | 0.0121 | 55% |
| Ca–O | 2.325 | 1 | 0.0039 | 0.0042 | 0.0053 | 0.0067 | 0.0092 | 0.0118 | 63% |
| Ca–O | 2.331 | 1 | 0.0035 | 0.0039 | 0.0051 | 0.0067 | 0.0093 | 0.0120 | 42% |
| Ca–O | 2.336 | 1 | 0.0038 | 0.0041 | 0.0051 | 0.0066 | 0.0091 | 0.0117 | 53% |
| Ca–O | 2.341 | 1 | 0.0041 | 0.0043 | 0.0053 | 0.0068 | 0.0094 | 0.0121 | 59% |
| Ca–O | 2.361 | 1 | 0.0040 | 0.0043 | 0.0054 | 0.0070 | 0.0096 | 0.0124 | 51% |
| Ca–O | 2.365 | 1 | 0.0041 | 0.0044 | 0.0054 | 0.0069 | 0.0095 | 0.0122 | 49% |
| Ca–O | 2.373 | 1 | 0.0044 | 0.0048 | 0.0063 | 0.0082 | 0.0114 | 0.0147 | 49% |
| Ca–O | 2.384 | 1 | 0.0043 | 0.0047 | 0.0061 | 0.0080 | 0.0111 | 0.0144 | 53% |
| Ca–O | 2.388 | 1 | 0.0044 | 0.0047 | 0.0061 | 0.0080 | 0.0111 | 0.0144 | 51% |
| Ca–O | 2.392 | 1 | 0.0044 | 0.0048 | 0.0062 | 0.0080 | 0.0111 | 0.0144 | 54% |
| Ca–O | 2.397 | 1 | 0.0043 | 0.0046 | 0.0059 | 0.0076 | 0.0106 | 0.0137 | 47% |
| Ca–O | 2.415 | 1 | 0.0044 | 0.0048 | 0.0064 | 0.0084 | 0.0118 | 0.0153 | 42% |
| Ca–O | 2.418 | 1 | 0.0045 | 0.0048 | 0.0062 | 0.0080 | 0.0111 | 0.0144 | 51% |
| Ca–O | 2.424 | 1 | 0.0048 | 0.0052 | 0.0068 | 0.0089 | 0.0124 | 0.0161 | 43% |
| Ca–O | 2.432 | 1 | 0.0050 | 0.0058 | 0.0083 | 0.0112 | 0.0159 | 0.0208 | 46% |
| Ca–O | 2.452 | 1 | 0.0043 | 0.0046 | 0.0059 | 0.0076 | 0.0105 | 0.0136 | 40% |
| Ca–O | 2.455 | 1 | 0.0052 | 0.0058 | 0.0078 | 0.0104 | 0.0148 | 0.0192 | 38% |
| Ca–O | 2.477 | 1 | 0.0054 | 0.0062 | 0.0088 | 0.0119 | 0.0170 | 0.0222 | 36% |
| Ca–O | 2.494 | 1 | 0.0050 | 0.0055 | 0.0074 | 0.0099 | 0.0139 | 0.0181 | 31% |
| Ca–O | 2.510 | 1 | 0.0051 | 0.0055 | 0.0074 | 0.0098 | 0.0138 | 0.0179 | 26% |
| Ca–O | 2.515 | 1 | 0.0055 | 0.0062 | 0.0088 | 0.0119 | 0.0169 | 0.0221 | 32% |
| Ca–O | 2.516 | 1 | 0.0056 | 0.0063 | 0.0088 | 0.0119 | 0.0169 | 0.0221 | 25% |
| Ca–O | 2.542 | 1 | 0.0066 | 0.0082 | 0.0124 | 0.0172 | 0.0249 | 0.0328 | 21% |
| Ca–O | 2.556 | 1 | 0.0057 | 0.0068 | 0.0098 | 0.0135 | 0.0193 | 0.0253 | 25% |
| Ca–O | 2.559 | 1 | 0.0061 | 0.0071 | 0.0103 | 0.0142 | 0.0204 | 0.0267 | 30% |
| Ca–O | 2.560 | 1 | 0.0070 | 0.0089 | 0.0137 | 0.0193 | 0.0280 | 0.0369 | 13% |
| Ca–O | 2.567 | 1 | 0.0067 | 0.0081 | 0.0121 | 0.0168 | 0.0242 | 0.0318 | 20% |
| Ca–O | 2.573 | 1 | 0.0070 | 0.0087 | 0.0132 | 0.0185 | 0.0268 | 0.0354 | 15% |
| Ca–O | 2.582 | 1 | 0.0072 | 0.0095 | 0.0149 | 0.0211 | 0.0307 | 0.0404 | 7% |
| Ca–O | 2.596 | 1 | 0.0068 | 0.0083 | 0.0125 | 0.0175 | 0.0252 | 0.0332 | 22% |
| Ca–O | 2.600 | 1 | 0.0062 | 0.0073 | 0.0106 | 0.0146 | 0.0210 | 0.0276 | 17% |
| Ca–O | 2.653 | 1 | 0.0058 | 0.0070 | 0.0104 | 0.0143 | 0.0205 | 0.0269 | 12% |
| Ca–O | 2.737 | 1 | 0.0064 | 0.0091 | 0.0148 | 0.0211 | 0.0308 | 0.0407 | −12% |
| Ca–O | 2.748 | 1 | 0.0078 | 0.0112 | 0.0183 | 0.0261 | 0.0382 | 0.0504 | −7% |
| Ca–O | 2.817 | 1 | 0.0078 | 0.0103 | 0.0164 | 0.0232 | 0.0339 | 0.0448 | 3% |
| Ca–O | 2.894 | 1 | 0.0084 | 0.0124 | 0.0207 | 0.0297 | 0.0437 | 0.0578 | −14% |
| Ca–O | 2.981 | 1 | 0.0081 | 0.0115 | 0.0189 | 0.0271 | 0.0397 | 0.0525 | −13% |
| Sc–O | 2.003 | 1 | 0.0024 | 0.0024 | 0.0027 | 0.0032 | 0.0041 | 0.0051 | 69% |
| Sc–O | 2.021 | 1 | 0.0026 | 0.0027 | 0.0030 | 0.0035 | 0.0045 | 0.0057 | 72% |
| Sc–O | 2.040 | 1 | 0.0026 | 0.0026 | 0.0030 | 0.0036 | 0.0047 | 0.0059 | 64% |
| Sc–O | 2.044 | 1 | 0.0026 | 0.0027 | 0.0030 | 0.0035 | 0.0045 | 0.0056 | 62% |
| Sc–O | 2.052 | 1 | 0.0028 | 0.0029 | 0.0033 | 0.0040 | 0.0052 | 0.0065 | 67% |
| Sc–O | 2.056 | 1 | 0.0026 | 0.0027 | 0.0031 | 0.0037 | 0.0049 | 0.0061 | 61% |
| Sc–O | 2.063 | 1 | 0.0027 | 0.0028 | 0.0031 | 0.0037 | 0.0049 | 0.0061 | 61% |
| Sc–O | 2.067 | 1 | 0.0030 | 0.0030 | 0.0035 | 0.0042 | 0.0055 | 0.0070 | 67% |
| Sc–O | 2.068 | 1 | 0.0028 | 0.0029 | 0.0034 | 0.0042 | 0.0056 | 0.0070 | 61% |
| Sc–O | 2.070 | 1 | 0.0028 | 0.0029 | 0.0034 | 0.0041 | 0.0054 | 0.0067 | 62% |
| Sc–O | 2.072 | 1 | 0.0028 | 0.0029 | 0.0033 | 0.0039 | 0.0051 | 0.0063 | 62% |
| Sc–O | 2.075 | 1 | 0.0028 | 0.0029 | 0.0033 | 0.0041 | 0.0053 | 0.0067 | 64% |
| Sc–O | 2.082 | 1 | 0.0028 | 0.0029 | 0.0034 | 0.0042 | 0.0055 | 0.0069 | 60% |
| Sc–O | 2.094 | 1 | 0.0029 | 0.0030 | 0.0034 | 0.0042 | 0.0055 | 0.0069 | 57% |
| Sc–O | 2.096 | 1 | 0.0030 | 0.0030 | 0.0035 | 0.0043 | 0.0056 | 0.0071 | 60% |
| Sc–O | 2.105 | 1 | 0.0030 | 0.0030 | 0.0035 | 0.0042 | 0.0055 | 0.0070 | 60% |
| Sc–O | 2.106 | 1 | 0.0029 | 0.0030 | 0.0035 | 0.0042 | 0.0056 | 0.0071 | 61% |
| Sc–O | 2.139 | 1 | 0.0032 | 0.0033 | 0.0040 | 0.0049 | 0.0066 | 0.0083 | 54% |
| Sc–O | 2.173 | 1 | 0.0033 | 0.0035 | 0.0044 | 0.0057 | 0.0077 | 0.0099 | 49% |
| Sc–O | 2.179 | 1 | 0.0038 | 0.0039 | 0.0047 | 0.0058 | 0.0079 | 0.0101 | 54% |
| Sc–O | 2.190 | 1 | 0.0035 | 0.0038 | 0.0048 | 0.0062 | 0.0084 | 0.0109 | 45% |
| Sc–O | 2.211 | 1 | 0.0041 | 0.0043 | 0.0053 | 0.0067 | 0.0092 | 0.0119 | 50% |
| Sc–O | 2.386 | 1 | 0.0055 | 0.0067 | 0.0098 | 0.0135 | 0.0194 | 0.0254 | 10% |
| Sc–O | 2.417 | 1 | 0.0057 | 0.0072 | 0.0108 | 0.0150 | 0.0216 | 0.0284 | 3% |

Where a shell is narrow, a measurement sees its thermal σ² and the static variance of its lengths added together. By kind, and split at any gap of over 0.2 Å, these are:

| Pair | Contacts in the primitive cell | Mean length (Å) | Static variance (Å²) | Thermal σ² at 20 K (Å²) | At 300 K | Range of lengths (Å) | Range of σ² at 300 K |
| --- | --- | --- | --- | --- | --- | --- | --- |
| P–O | 32 | 1.534 | 0.0001 | 0.0015 | 0.0016 | 1.513 to 1.571 | 0.0015 to 0.0018 |
| Ca–O | 46 | 2.472 | 0.0278 | 0.0051 | 0.0117 | 2.213 to 2.981 | 0.0042 to 0.0297 |
| Sc–O | 24 | 2.117 | 0.0101 | 0.0032 | 0.0052 | 2.003 to 2.417 | 0.0032 to 0.0150 |

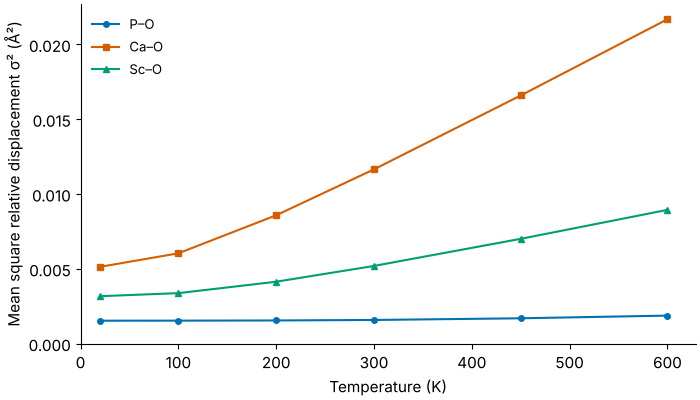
The mean σ² of each kind of near contact in F1. A stiff bond has a small value that rises slowly.

### Pair distribution

Every pair within 13.5 Å adds a Gaussian of variance σ² at its distance. With ρᵢⱼ(r) the pairs of two elements per Å and per atom, each counted from both of its atoms, ρ the atoms per Å³ and w an element's weight, G(r) = Σ wᵢ·wⱼ·ρᵢⱼ(r)/(⟨w⟩²·r) − 4πr·ρ. Here ρ = 1/12.695. For X-rays w is taken as the atomic number, and for neutrons it is the natural element's scattering length in pymatgen's table. At 300 K, in 1/Å²:

| r (Å) | X-rays | neutrons |
| --- | --- | --- |
| 1.20 | −1.19 | −1.19 |
| 1.30 | −1.29 | −1.29 |
| 1.40 | −1.35 | −1.35 |
| 1.50 | 3.81 | 3.29 |
| 1.60 | 0.34 | 0.15 |
| 1.70 | −1.68 | −1.68 |
| 1.80 | −1.78 | −1.78 |
| 1.90 | −1.75 | −1.68 |
| 2.00 | −0.34 | 0.55 |
| 2.10 | 0.44 | 1.74 |
| 2.20 | −0.51 | −0.30 |
| 2.30 | 0.06 | −0.51 |
| 2.40 | 0.80 | 0.79 |
| 2.50 | 1.12 | 2.33 |
| 2.60 | −0.52 | 0.06 |
| 2.70 | −1.55 | −1.42 |
| 2.80 | −1.43 | −1.20 |
| 2.90 | −1.35 | −1.00 |
| 3.00 | −0.86 | −0.77 |
| 3.10 | −0.90 | −0.92 |
| 3.20 | −0.42 | −0.67 |
| 3.30 | 0.85 | 0.09 |
| 3.40 | 2.12 | 0.83 |
| 3.50 | 2.20 | 0.79 |
| 3.60 | 0.61 | −0.10 |
| 3.70 | −0.25 | −0.43 |
| 3.80 | −0.35 | −0.48 |
| 3.90 | −0.43 | −0.60 |
| 4.00 | −0.49 | −0.62 |
| 4.10 | 0.10 | 0.06 |
| 4.20 | 0.49 | 0.49 |
| 4.30 | 0.53 | 0.62 |
| 4.40 | 0.71 | 1.16 |
| 4.50 | 0.32 | 0.86 |
| 4.60 | −0.19 | 0.03 |
| 4.70 | −0.10 | 0.02 |
| 4.80 | 0.28 | 0.42 |
| 4.90 | 0.98 | 1.11 |
| 5.00 | 0.42 | 0.82 |
| 5.10 | −0.74 | 0.04 |
| 5.20 | −1.00 | −0.12 |
| 5.30 | −0.98 | −0.19 |
| 5.40 | −0.84 | −0.28 |
| 5.50 | −0.39 | −0.13 |
| 5.60 | −0.15 | −0.13 |
| 5.70 | −0.12 | −0.35 |
| 5.80 | 0.25 | −0.27 |
| 5.90 | 0.88 | 0.08 |
| 6.00 | 1.28 | 0.31 |
| 6.10 | 1.25 | 0.28 |
| 6.20 | 0.82 | 0.01 |
| 6.30 | 0.36 | −0.11 |
| 6.40 | 0.28 | 0.02 |
| 6.50 | −0.01 | −0.21 |
| 6.60 | −0.42 | −0.59 |
| 6.70 | −0.37 | −0.49 |
| 6.80 | −0.55 | −0.47 |
| 6.90 | −1.06 | −0.69 |
| 7.00 | −1.05 | −0.51 |
| 7.10 | −0.74 | −0.15 |
| 7.20 | −0.79 | −0.11 |
| 7.30 | −0.85 | −0.24 |
| 7.40 | −0.41 | −0.07 |
| 7.50 | −0.04 | 0.04 |
| 7.60 | 0.06 | −0.16 |
| 7.70 | 0.37 | −0.16 |
| 7.80 | 0.79 | 0.19 |
| 7.90 | 0.81 | 0.45 |
| 8.00 | 0.42 | 0.35 |

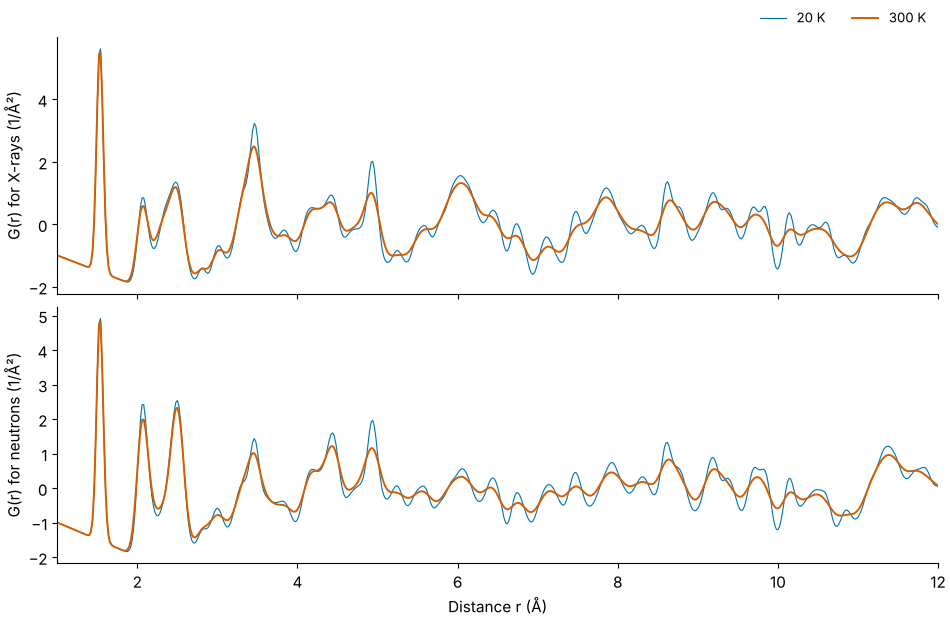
The reduced pair distribution function of F1 at 20 and 300 K, weighted for X-rays and for neutrons. The peaks' widths come from harmonic vibration alone, with no instrument's blur.

### Kinetic energies and isotopes

An atom's kinetic energy K is half of its share of every mode's energy, and its mean force constant is its mass times its mean square angular frequency. K exceeds the classical 3kT/2 by an amount that, when hot, goes as the force constant over the mass, so among one element's sites the stiffest draws the heavy isotopes most. Modes too soft to count elsewhere are given their classical energy here. For a nominal isotope one unit heavier than the element's mean mass m, whether or not it has one, ln β = (K/kT − 3/2)/(m + 1), to first order in the mass. For the first site below at 300 K that is (60.885/25.852 − 1.5)/(16.00 + 1) = 50.30×10⁻³. Between two phases at equilibrium the difference of their 1000 ln β is the vibrational part of the fractionation, per thousand. In the heaviest elements the nucleus's size matters more.

| Element | Atoms | Nearest neighbour (Å) | K at 20 K (meV) | K at 300 K | K at 600 K | Force constant (N/m) | 1000 ln β at 300 K | At 600 K |
| --- | --- | --- | --- | --- | --- | --- | --- | --- |
| O | 1 | 1.528 | 47.295 | 60.885 | 90.643 | 359 | 50.30 | 14.89 |
| O | 1 | 1.526 | 45.407 | 60.262 | 90.396 | 354 | 48.89 | 14.61 |
| O | 1 | 1.516 | 46.685 | 60.564 | 90.529 | 357 | 49.58 | 14.76 |
| O | 1 | 1.542 | 48.360 | 60.830 | 90.469 | 352 | 50.18 | 14.69 |
| O | 1 | 1.534 | 46.695 | 59.928 | 89.930 | 337 | 48.13 | 14.08 |
| O | 1 | 1.540 | 47.976 | 61.082 | 90.695 | 359 | 50.75 | 14.95 |
| O | 1 | 1.536 | 49.106 | 61.525 | 90.895 | 364 | 51.76 | 15.18 |
| O | 1 | 1.540 | 46.718 | 59.885 | 89.896 | 336 | 48.03 | 14.04 |
| O | 1 | 1.529 | 47.474 | 61.033 | 90.744 | 362 | 50.64 | 15.00 |
| O | 1 | 1.535 | 51.123 | 62.479 | 91.412 | 377 | 53.93 | 15.77 |
| O | 1 | 1.558 | 47.705 | 60.178 | 89.946 | 335 | 48.70 | 14.10 |
| O | 1 | 1.540 | 47.691 | 60.327 | 90.145 | 342 | 49.04 | 14.32 |
| O | 1 | 1.544 | 46.363 | 59.911 | 89.952 | 338 | 48.09 | 14.10 |
| O | 1 | 1.529 | 47.177 | 60.300 | 90.233 | 347 | 48.97 | 14.42 |
| O | 1 | 1.529 | 47.785 | 61.078 | 90.778 | 363 | 50.74 | 15.04 |
| O | 1 | 1.534 | 51.095 | 62.591 | 91.504 | 380 | 54.19 | 15.87 |
| O | 1 | 1.529 | 48.736 | 61.531 | 90.982 | 367 | 51.78 | 15.28 |
| O | 1 | 1.517 | 47.032 | 61.311 | 91.076 | 374 | 51.28 | 15.38 |
| O | 1 | 1.518 | 48.249 | 61.345 | 90.941 | 367 | 51.35 | 15.23 |
| O | 1 | 1.516 | 48.540 | 61.449 | 91.007 | 369 | 51.59 | 15.30 |
| O | 1 | 1.535 | 46.004 | 60.083 | 90.152 | 345 | 48.48 | 14.33 |
| O | 1 | 1.538 | 48.436 | 61.038 | 90.612 | 356 | 50.65 | 14.85 |
| O | 1 | 1.537 | 47.410 | 60.592 | 90.400 | 351 | 49.64 | 14.61 |
| O | 1 | 1.546 | 47.631 | 60.472 | 90.257 | 346 | 49.37 | 14.45 |
| O | 1 | 1.536 | 48.012 | 60.971 | 90.612 | 357 | 50.50 | 14.85 |
| O | 1 | 1.513 | 48.121 | 61.574 | 91.133 | 374 | 51.87 | 15.45 |
| O | 1 | 1.534 | 48.891 | 61.375 | 90.844 | 363 | 51.42 | 15.12 |
| O | 1 | 1.530 | 46.638 | 60.756 | 90.622 | 359 | 50.01 | 14.87 |
| O | 1 | 1.549 | 48.375 | 60.620 | 90.253 | 344 | 49.70 | 14.45 |
| O | 1 | 1.543 | 47.758 | 60.375 | 90.152 | 342 | 49.14 | 14.33 |
| O | 1 | 1.571 | 45.033 | 57.934 | 88.497 | 294 | 43.59 | 12.45 |
| O | 1 | 1.521 | 50.351 | 62.628 | 91.720 | 389 | 54.27 | 16.11 |
| P | 1 | 1.526 | 61.746 | 71.732 | 97.508 | 1070 | 39.87 | 12.07 |
| P | 1 | 1.521 | 62.399 | 72.419 | 98.047 | 1103 | 40.70 | 12.40 |
| P | 1 | 1.516 | 60.724 | 70.930 | 96.968 | 1039 | 38.90 | 11.74 |
| P | 1 | 1.529 | 61.187 | 71.402 | 97.326 | 1060 | 39.47 | 11.96 |
| P | 1 | 1.517 | 60.977 | 71.337 | 97.258 | 1056 | 39.39 | 11.92 |
| P | 1 | 1.513 | 62.254 | 72.435 | 98.088 | 1106 | 40.72 | 12.42 |
| P | 1 | 1.518 | 61.665 | 71.672 | 97.495 | 1070 | 39.80 | 12.06 |
| P | 1 | 1.516 | 61.290 | 71.397 | 97.301 | 1059 | 39.46 | 11.94 |
| Ca | 1 | 2.341 | 20.150 | 42.724 | 79.593 | 131 | 3.72 | 0.96 |
| Ca | 1 | 2.251 | 21.084 | 43.103 | 79.791 | 144 | 4.07 | 1.05 |
| Ca | 1 | 2.292 | 20.977 | 43.152 | 79.820 | 146 | 4.12 | 1.07 |
| Ca | 1 | 2.213 | 22.251 | 43.699 | 80.114 | 165 | 4.63 | 1.20 |
| Ca | 1 | 2.336 | 18.603 | 42.174 | 79.306 | 113 | 3.20 | 0.82 |
| Ca | 1 | 2.321 | 20.159 | 42.791 | 79.628 | 133 | 3.78 | 0.98 |
| Sc | 1 | 2.003 | 27.302 | 46.063 | 81.399 | 280 | 6.13 | 1.62 |
| Sc | 1 | 2.044 | 26.921 | 45.900 | 81.310 | 273 | 5.99 | 1.58 |
| Sc | 1 | 2.040 | 27.279 | 46.126 | 81.436 | 283 | 6.18 | 1.63 |
| Sc | 1 | 2.056 | 28.318 | 46.483 | 81.620 | 296 | 6.49 | 1.71 |

## Limits

The motion is harmonic, so the peaks are symmetric. These values have no error bar of their own. No separate long-range electric term is added to the phonons, so the splitting of longitudinal from transverse optical modes is missing at Γ and rough near it.
